# Inelastic neutron scattering: DyZnBi2Cl11, polymorph F3

The nominal charges in DyZnBi2Cl11 are Dy +3, Zn +2, Bi +3 and Cl -1.

The phonons here are calculated in the learned interatomic potential that was used for the structure search.

A neutron that creates a phonon loses that phonon's energy, so the scattering at each momentum transfer Q maps the spectrum. For one mode of angular frequency ω and eigenvector e, the strength is |Σ b·exp(−Q·U·Q/2)·(Q·e)/√m|²·(n + 1)·ħ/(2ω). Σ runs over the primitive cell's N atoms, b is the natural element's coherent scattering length in pymatgen's table, U the atom's mean square displacement, m its mass and n the mode's occupation. The dynamical matrix is taken at Q with the atoms' positions in its phases, so e already holds the phase factor through which the atoms interfere. S(Q, E) is the sum of the strengths in an energy bin, averaged over the directions of Q, and divided by N and by the bin's width. Modes under 0.1 THz are left out.

Polymorph F3 is an ensemble of orderings. This covers ordering F3-18 (P1, 45 atoms) and ordering F3-1 (P1, 45 atoms), which stand for 66% and 31% of its weight at 300 K, each for itself and for any uncalculated orderings that are assigned to it.

## Ordering F3-18

The phonons are the learned potential's, from a supercell of 1665 atoms. In each of 40 shells of Q, 0.25 1/Å thick, 100 vectors were drawn at random. The table gives S(Q, E) in thousandths of fm² per meV and atom, averaged over ranges of Q in 1/Å. Empty rows are skipped. Below the optical modes the scattering comes from few of the vectors, and is the least sure. Warming fills the low modes, but its thermal factor also weakens every one-phonon line, so the warm spectrum can lie under the cold one at high energies.

| Energy (meV) | 20 K, Q 0 to 2 | 20 K, Q 2 to 4 | 20 K, Q 4 to 6 | 20 K, Q 6 to 8 | 20 K, Q 8 to 10 | 300 K, Q 2 to 10 |
| --- | --- | --- | --- | --- | --- | --- |
| 0.0 to 1.1 | 2.3 | 56.1 | 112.6 | 152.3 | 242.7 | 717.1 |
| 1.1 to 2.2 | 5.4 | 91.4 | 285.6 | 490.9 | 730.5 | 1483.8 |
| 2.2 to 3.3 | 13.9 | 234.0 | 538.8 | 981.9 | 1456.4 | 2223.8 |
| 3.3 to 4.3 | 17.8 | 224.8 | 528.4 | 1001.9 | 1422.7 | 1787.4 |
| 4.3 to 5.4 | 14.7 | 183.8 | 459.7 | 784.7 | 1143.9 | 1249.3 |
| 5.4 to 6.5 | 13.1 | 156.3 | 408.9 | 712.0 | 997.6 | 996.2 |
| 6.5 to 7.6 | 10.0 | 107.6 | 251.6 | 451.7 | 650.4 | 523.0 |
| 7.6 to 8.7 | 12.0 | 118.0 | 281.0 | 482.0 | 693.9 | 464.3 |
| 8.7 to 9.8 | 15.0 | 145.2 | 341.2 | 615.3 | 891.0 | 517.4 |
| 9.8 to 10.8 | 13.8 | 131.0 | 323.3 | 559.7 | 792.3 | 471.3 |
| 10.8 to 11.9 | 16.2 | 147.2 | 361.6 | 631.7 | 917.8 | 499.3 |
| 11.9 to 13.0 | 12.9 | 112.7 | 270.2 | 487.4 | 681.1 | 364.0 |
| 13.0 to 14.1 | 9.0 | 80.2 | 193.5 | 358.0 | 498.8 | 242.4 |
| 14.1 to 15.2 | 8.6 | 72.0 | 175.2 | 292.6 | 451.4 | 208.6 |
| 15.2 to 16.3 | 12.0 | 95.8 | 235.0 | 411.7 | 586.8 | 279.0 |
| 16.3 to 17.3 | 12.5 | 95.7 | 237.5 | 433.2 | 618.4 | 261.5 |
| 17.3 to 18.4 | 9.0 | 59.9 | 154.7 | 268.3 | 396.0 | 173.5 |
| 18.4 to 19.5 | 8.1 | 51.7 | 128.8 | 232.1 | 340.0 | 141.4 |
| 19.5 to 20.6 | 8.6 | 54.0 | 134.7 | 243.8 | 360.6 | 144.8 |
| 20.6 to 21.7 | 6.9 | 40.8 | 103.8 | 188.3 | 267.2 | 108.9 |
| 21.7 to 22.8 | 7.5 | 47.6 | 123.7 | 212.5 | 307.4 | 120.2 |
| 22.8 to 23.8 | 8.7 | 52.5 | 142.7 | 241.1 | 353.2 | 137.4 |
| 23.8 to 24.9 | 10.1 | 58.6 | 149.5 | 264.4 | 400.4 | 146.7 |
| 24.9 to 26.0 | 5.6 | 32.9 | 90.3 | 146.8 | 220.9 | 81.7 |
| 26.0 to 27.1 | 5.6 | 37.1 | 96.9 | 166.3 | 247.7 | 86.2 |
| 27.1 to 28.2 | 8.2 | 46.6 | 121.0 | 217.3 | 316.4 | 107.8 |
| 28.2 to 29.3 | 7.3 | 40.7 | 107.5 | 193.2 | 286.2 | 97.3 |
| 29.3 to 30.3 | 8.4 | 44.4 | 112.8 | 205.7 | 300.4 | 101.0 |
| 30.3 to 31.4 | 10.1 | 49.6 | 133.3 | 236.2 | 351.5 | 108.2 |
| 31.4 to 32.5 | 6.4 | 30.7 | 79.2 | 149.2 | 207.6 | 65.1 |
| 32.5 to 33.6 | 7.2 | 35.1 | 91.8 | 161.6 | 238.4 | 71.6 |
| 33.6 to 34.7 | 4.0 | 20.2 | 53.3 | 96.6 | 139.3 | 40.9 |
| 34.7 to 35.8 | 3.2 | 15.8 | 47.2 | 79.7 | 112.9 | 32.0 |
| 35.8 to 36.8 | 2.4 | 11.5 | 30.7 | 57.2 | 81.9 | 21.7 |
| 36.8 to 37.9 | 2.3 | 10.8 | 30.8 | 51.7 | 72.5 | 18.5 |
| 37.9 to 39.0 | 2.5 | 12.1 | 33.6 | 60.1 | 81.7 | 20.3 |
| 39.0 to 40.1 | 1.4 | 6.9 | 19.1 | 29.8 | 46.8 | 10.5 |
| 40.1 to 41.2 | 1.4 | 5.9 | 17.4 | 27.9 | 37.3 | 9.6 |
| 41.2 to 42.3 | 1.2 | 6.5 | 17.2 | 30.9 | 39.3 | 6.7 |

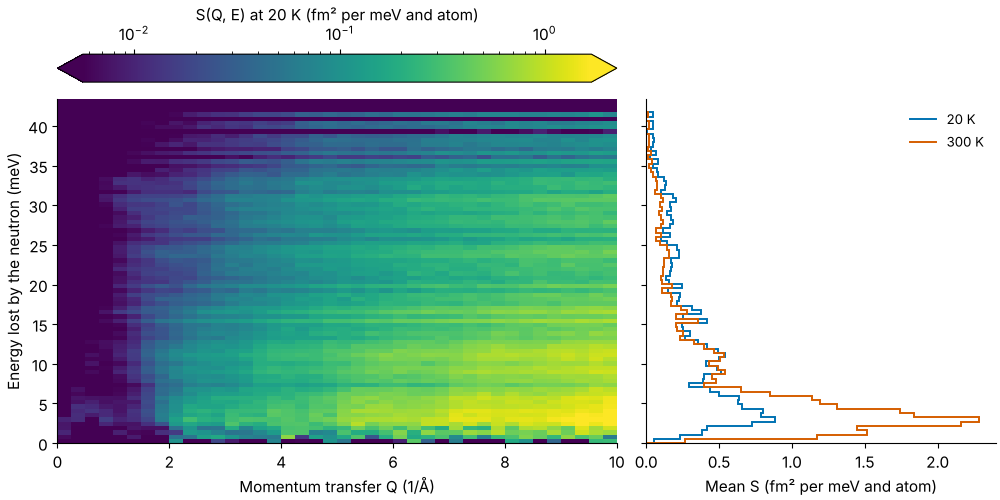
The coherent one-phonon scattering by a powder of ordering F3-18 at 20 K (left, on a logarithmic scale), and its mean over Q from 2 to 10 1/Å at two temperatures (right). The speckle comes from sampling 100 vectors in each shell of Q.

These are the peaks of the mean spectrum at 20 K. A peak is a bin, 0.54 meV wide, that stands over three combined standard errors above the dip between it and any higher one. The search starts after the first bin that lies wholly above 0.1 THz, and at most the ten highest are listed.

| Energy (meV) | THz | S (fm² per meV and atom) | Standard error of S over ten batches of directions |
| --- | --- | --- | --- |
| 3.0 | 0.72 | 0.8830 | ±0.0242 |
| 8.9 | 2.16 | 0.5111 | ±0.0084 |
| 11.1 | 2.69 | 0.5381 | ±0.0086 |
| 13.8 | 3.34 | 0.2979 | ±0.0043 |
| 15.4 | 3.73 | 0.4152 | ±0.0057 |
| 16.5 | 4.00 | 0.3792 | ±0.0054 |
| 19.8 | 4.78 | 0.2431 | ±0.0031 |
| 24.1 | 5.83 | 0.2270 | ±0.0039 |
| 27.9 | 6.75 | 0.1850 | ±0.0045 |
| 30.6 | 7.40 | 0.2045 | ±0.0023 |

## Ordering F3-1

The phonons are the learned potential's, from a supercell of 1665 atoms. In each of 40 shells of Q, 0.25 1/Å thick, 100 vectors were drawn at random. The table gives S(Q, E) in thousandths of fm² per meV and atom, averaged over ranges of Q in 1/Å. Empty rows are skipped. Below the optical modes the scattering comes from few of the vectors, and is the least sure. Warming fills the low modes, but its thermal factor also weakens every one-phonon line, so the warm spectrum can lie under the cold one at high energies.

| Energy (meV) | 20 K, Q 0 to 2 | 20 K, Q 2 to 4 | 20 K, Q 4 to 6 | 20 K, Q 6 to 8 | 20 K, Q 8 to 10 | 300 K, Q 2 to 10 |
| --- | --- | --- | --- | --- | --- | --- |
| 0.0 to 1.1 | 2.1 | 76.9 | 138.2 | 135.8 | 341.5 | 856.1 |
| 1.1 to 2.2 | 5.4 | 92.8 | 280.8 | 513.6 | 723.7 | 1529.0 |
| 2.2 to 3.2 | 12.3 | 207.1 | 486.2 | 821.6 | 1308.3 | 1940.7 |
| 3.2 to 4.3 | 17.4 | 232.7 | 517.1 | 1019.2 | 1408.9 | 1775.2 |
| 4.3 to 5.4 | 15.2 | 190.3 | 472.3 | 790.6 | 1169.4 | 1310.3 |
| 5.4 to 6.5 | 13.7 | 165.0 | 426.5 | 762.8 | 1025.5 | 1073.9 |
| 6.5 to 7.5 | 12.8 | 141.5 | 338.5 | 610.2 | 859.2 | 711.8 |
| 7.5 to 8.6 | 12.7 | 119.5 | 289.0 | 495.0 | 706.4 | 463.0 |
| 8.6 to 9.7 | 15.4 | 146.5 | 346.0 | 610.7 | 877.8 | 520.2 |
| 9.7 to 10.8 | 15.4 | 137.7 | 339.6 | 583.5 | 861.9 | 488.1 |
| 10.8 to 11.9 | 13.2 | 118.3 | 293.7 | 523.9 | 741.8 | 415.2 |
| 11.9 to 12.9 | 11.2 | 109.5 | 263.4 | 462.0 | 666.9 | 350.7 |
| 12.9 to 14.0 | 10.0 | 80.1 | 200.9 | 358.3 | 496.9 | 240.3 |
| 14.0 to 15.1 | 12.8 | 101.9 | 257.8 | 420.4 | 620.5 | 292.8 |
| 15.1 to 16.2 | 12.7 | 100.1 | 242.4 | 422.9 | 627.0 | 286.9 |
| 16.2 to 17.2 | 11.8 | 88.1 | 216.3 | 403.4 | 577.1 | 241.2 |
| 17.2 to 18.3 | 9.2 | 63.0 | 160.8 | 274.2 | 400.0 | 176.3 |
| 18.3 to 19.4 | 8.1 | 55.1 | 136.5 | 241.1 | 355.8 | 148.0 |
| 19.4 to 20.5 | 7.4 | 43.7 | 110.1 | 202.9 | 285.2 | 119.0 |
| 20.5 to 21.6 | 9.0 | 56.9 | 150.7 | 261.1 | 378.9 | 152.1 |
| 21.6 to 22.6 | 9.4 | 57.0 | 143.7 | 253.1 | 369.0 | 143.0 |
| 22.6 to 23.7 | 9.0 | 51.9 | 141.2 | 235.9 | 355.4 | 139.0 |
| 23.7 to 24.8 | 8.0 | 44.0 | 113.1 | 204.3 | 296.6 | 113.2 |
| 24.8 to 25.9 | 6.0 | 35.3 | 96.0 | 166.1 | 252.9 | 93.9 |
| 25.9 to 27.0 | 4.4 | 23.6 | 59.9 | 113.4 | 160.8 | 58.9 |
| 27.0 to 28.0 | 5.1 | 29.2 | 74.6 | 131.7 | 192.6 | 68.2 |
| 28.0 to 29.1 | 6.2 | 35.7 | 93.9 | 165.6 | 250.8 | 84.2 |
| 29.1 to 30.2 | 6.5 | 35.4 | 91.6 | 162.8 | 241.5 | 81.5 |
| 30.2 to 31.3 | 7.7 | 42.4 | 107.7 | 192.8 | 291.1 | 90.4 |
| 31.3 to 32.3 | 7.1 | 36.4 | 93.3 | 180.1 | 249.8 | 76.3 |
| 32.3 to 33.4 | 6.3 | 30.8 | 81.8 | 143.6 | 211.6 | 63.8 |
| 33.4 to 34.5 | 5.7 | 29.3 | 79.4 | 135.8 | 204.0 | 58.6 |
| 34.5 to 35.6 | 4.3 | 22.6 | 62.4 | 113.8 | 152.2 | 41.9 |
| 35.6 to 36.7 | 4.0 | 19.9 | 53.0 | 97.6 | 139.7 | 39.0 |
| 36.7 to 37.7 | 3.3 | 15.6 | 42.7 | 77.2 | 106.5 | 29.4 |
| 37.7 to 38.8 | 3.0 | 14.9 | 41.0 | 73.5 | 104.8 | 26.7 |
| 38.8 to 39.9 | 1.2 | 5.2 | 15.0 | 24.5 | 33.1 | 8.8 |
| 39.9 to 41.0 | 2.4 | 10.4 | 30.3 | 47.3 | 69.0 | 16.6 |
| 41.0 to 42.0 | 1.2 | 6.6 | 17.7 | 31.0 | 40.5 | 6.6 |

These are the peaks of the mean spectrum at 20 K. A peak is a bin, 0.54 meV wide, that stands over three combined standard errors above the dip between it and any higher one. The search starts after the first bin that lies wholly above 0.1 THz, and at most the ten highest are listed.

| Energy (meV) | THz | S (fm² per meV and atom) | Standard error of S over ten batches of directions |
| --- | --- | --- | --- |
| 4.0 | 0.98 | 0.8140 | ±0.0121 |
| 6.2 | 1.50 | 0.6183 | ±0.0078 |
| 8.9 | 2.15 | 0.5491 | ±0.0078 |
| 10.5 | 2.54 | 0.5398 | ±0.0060 |
| 12.7 | 3.06 | 0.3892 | ±0.0049 |
| 15.4 | 3.71 | 0.4406 | ±0.0048 |
| 16.4 | 3.98 | 0.4024 | ±0.0044 |
| 19.1 | 4.63 | 0.2542 | ±0.0043 |
| 20.8 | 5.02 | 0.2253 | ±0.0037 |
| 22.4 | 5.41 | 0.2337 | ±0.0032 |

## Limits

As a test, six supercells were drawn from the harmonic phonons' own distribution of displacements, with zero-point motion. This is the rms force that the harmonic constants miss in them, as a share of the whole, at the first of 100, 300 and 600 K where it passes 40%. The test's supercell is smaller than the phonons', and has harmonic constants of its own. A large share need not shift an element's mean frequency much.

| T (K) | All atoms of ordering F3-18 | Cl | Zn | Dy | Bi |
| --- | --- | --- | --- | --- | --- |
| 600 | 46% | 44% | 44% | 44% | 51% |

| T (K) | All atoms of ordering F3-1 | Cl | Zn | Dy | Bi |
| --- | --- | --- | --- | --- | --- |
| 600 | 42% | 42% | 43% | 36% | 44% |

The bars cover the sampling alone. Incoherent scattering, absorption, scattering by several phonons and the modes' widths are left out, as is which Q and E an instrument can reach. With the force constants interpolated between the supercell's own wave vectors, ordering F3-18 has imaginary modes down to 0.28i THz, which are left out of any sum that meets them. At q = (0, 0, 1/2) in the conventional cell's reciprocal axes, interpolation gives 0.28i THz, and a supercell that holds that wave vector gives 0.28 THz. So that mode is an artefact of the interpolation. With the force constants interpolated between the supercell's own wave vectors, ordering F3-1 has imaginary modes down to 0.14i THz, which are left out of any sum that meets them. At q = (0, 0, 1/2) in the conventional cell's reciprocal axes, interpolation gives 0.14i THz, and a supercell that holds that wave vector gives 0.29 THz. So that mode is an artefact of the interpolation. In ordering F3-18 46% of the rms force at 600 K isn't harmonic, so its values at that temperature and above are rough. In ordering F3-1 42% of the rms force at 600 K isn't harmonic, so its values at that temperature and above are rough. No separate long-range electric term is added to the phonons, so the splitting of longitudinal from transverse optical modes is missing at Γ and rough near it. Neutrons are strongly absorbed by natural Dy, and that absorption is left out.
